# Isotope shifts of the vibrations: CsNa5O3, polymorph S18

The nominal charges in CsNa5O3 are Cs +1, Na +1 and O -2.

The modes are from r²SCAN+rVV10, in our DFT code. Monoclinic S18 was relaxed again for these runs and turned tetragonal (P4/nmm): in this relaxation the structure became that of polymorph S1 (no atom is over 0.02 Å from it), so these are S1's values.

Changing an isotope changes the masses and leaves the force constants alone, so the shifts show which atoms each line belongs to. The dynamical matrix was built again from the force constants that were calculated for the vibrations at Γ, with each of the elements below in turn given another mass, and modes were paired by the overlap of their eigenvectors. A star marks a pair whose squared overlap is under 0.7, where the new mass mixes neighbouring modes and the shift means little. The masses are physical constants.

| Element | Usual mass (amu) | Substituted mass (amu) |
| --- | --- | --- |
| O | 15.999 | 17.999 |

| cm⁻¹ | Symmetry | O's share (%), and shift with ¹⁸O (cm⁻¹) |
| --- | --- | --- |
| 37.0 | Eu | 12, -0.28 |
| 39.3 | Eg | 10, -0.25 |
| 57.0 | Eg | 20, -0.68 |
| 58.0 | A1g | 11, -0.40 |
| 81.2 | Eu | 26, -1.28 |
| 82.8 | A2u | 16, -0.81 |
| 109.2 | Eg | 16, -1.10 |
| 128.7 | B1g | 0, 0.00 |
| 129.3 | Eu | 5, -0.43 |
| 136.3 | A1g | 20, -1.67 |
| 159.0 | B2u | 0, 0.00 |
| 183.9 | A2u | 33, -3.77 |
| 194.1 | B1g | 0, 0.00 |
| 223.7 | B2u | 0, 0.00 |
| 233.6 | Eu | 57, -8.08 |
| 233.9 | Eg | 57, -8.12 |
| 242.3 | B1g | 0, 0.00 |
| 243.7 | A1g | 33, -5.06 |
| 250.2 | Eg | 2, -0.24 |
| 255.9 | Eu | 8, -1.36 |
| 259.5 | Eg | 22, -4.21 |
| 279.8 | Eu | 31, -5.18 |
| 279.9 | Eg | 32, -5.12 |
| 282.3 | A2u | 52, -9.12 |
| 305.3 | Eu | 75, -12.81 |
| 308.6 | Eg | 73, -12.10 |
| 315.9 | Eu | 70, -11.75 |
| 316.4 | Eg | 69, -11.49 |
| 323.0 | A2u | 39, -7.16 |
| 354.3 | A1g | 94, -19.08 |
| 383.8 | A2u | 72, -15.00 |
| 405.9 | A1g | 70, -15.61 |
| 431.1 | A2u | 72, -17.33 |
| 442.8 | A1g | 73, -18.18 |

For a small change of mass, or a mode that the element dominates, and unless the mode mixes with a near one of its own symmetry, a shift is close to ω[√(1 − s(1 − m/m′)) − 1], where m and m′ are the two masses and s is the element's share of the kinetic energy. That is exact for a diatomic molecule, and for any mode to first order in the change of mass. For the mode at 354 cm⁻¹ (A1g) with ¹⁸O that is 354.3 × [√(1 − 0.937 × 0.1111) − 1] = -18.96 cm⁻¹, against -19.08 from the whole matrix. The shifts are harmonic, and leave out the change of volume and the disorder of a mixture of isotopes.

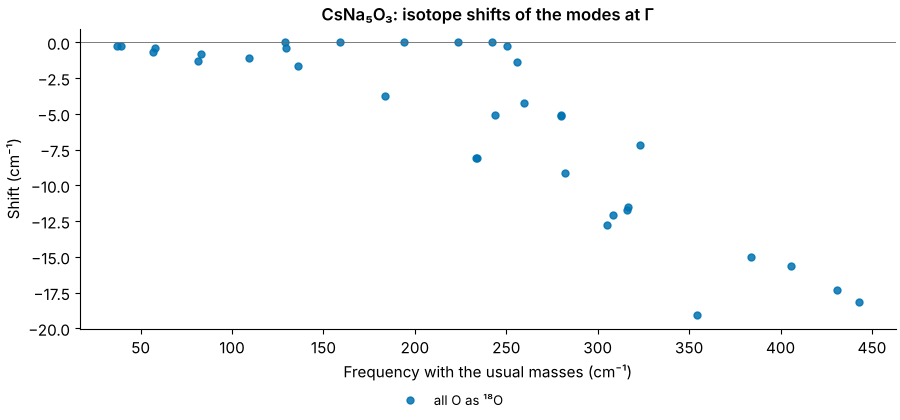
How far each real mode at Γ of polymorph S18 of CsNa5O3 moves when all atoms of one element are given another isotope's mass.
